# The search for the structures of Li5H2NO2

The nominal charges in Li5H2NO2 are Li +1, H +1, N -3 and O -2. A search relaxed 30429 starts, in cells of up to 60 atoms, and found 2540 distinct states, numbered from the lowest. These energies come from a learned interatomic potential, not from DFT, and are for static structures at zero pressure. They are in meV per atom above the lowest state. A structure is given by its space group, its conventional cell in Å and degrees, and one atom of each site, with its Wyckoff position and fractional coordinates. Wave vectors and meshes refer to the primitive cell that was calculated, which isn't always the one printed. An atom's neighbours are those within 1.2 times the distance of its nearest, with each distance scaled by the two atoms' covalent radii, and any within the sum of those radii.

## The course of the search

Of the states, 61 lie within 5 meV/atom of the lowest, 84 within 10, 199 within 25, 935 within 50 and 2122 within 100. After the first search, 3 more lineages each began from starts of their own, and then all were merged. Before the merger the first search ended at +12.4 meV/atom, and the others at +1.6, 0.0 and +13.4. No start reached the lowest state directly: it came from changing or reordering another, so a lower state may well exist. Within 50 meV/atom of it, starts reached 935 states, 645 of them only once and 86 twice. By the Chao1 estimate about 2387 more in that range were missed.

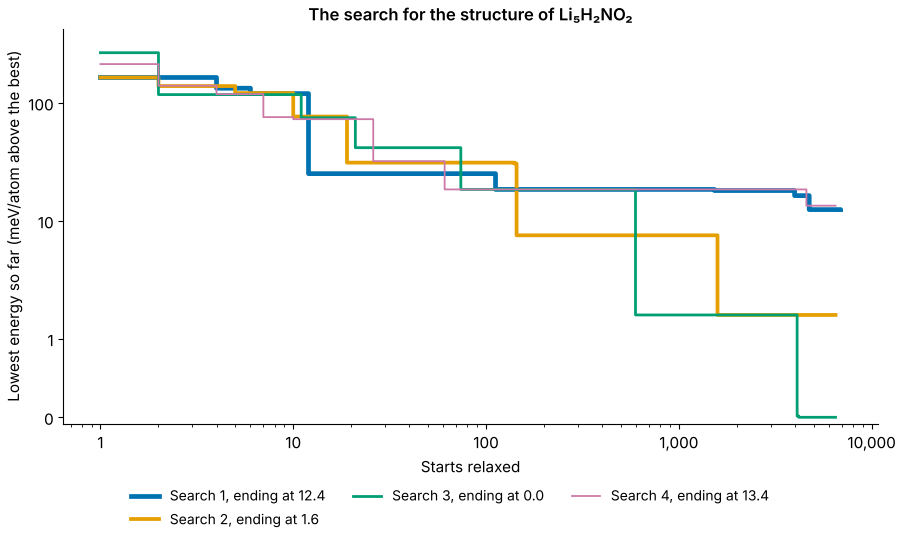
The lowest energy against the number of starts in 4 independent searches, which ended at 12.4, 1.6, 0.0 and 13.4 meV/atom above the lowest state. They were then merged, and 3,960 more starts, not shown, found nothing lower. The energy axis is linear up to 1 meV/atom and logarithmic above.

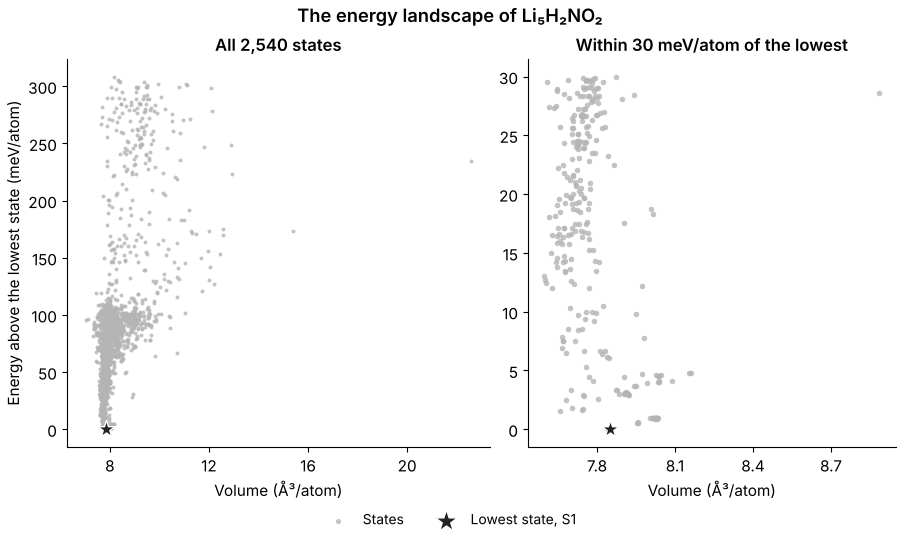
The energy and volume of the 2,540 states that the search relaxed fully, of which 272 lie within 30 meV/atom of the lowest. The lowest, S1, has space group C2/c and 7.85 Å³/atom. Only the lower starts were followed to the end, so high states are under-counted.

## The low-lying structures

S1, with 40 atoms in the cell that was calculated:
C2/c; a 29.556, b 4.634, c 4.625, α 90.0, β 97.5, γ 90.0
Li 8f 0.845 0.995 0.127
Li 8f 0.578 0.499 0.815
Li 4e 0.000 0.000 0.750
Li 8f 0.845 0.504 0.615
Li 8f 0.578 0.000 0.314
Li 4e 0.000 0.500 0.250
H 8f 0.717 0.635 0.805
H 8f 0.783 0.365 0.948
N 8f 0.805 0.250 0.838
O 8f 0.539 0.250 0.032
O 8f 0.884 0.750 0.903
Li has 4 N/O at 1.98–2.03 Å; H has 1 N at 1.02 Å.
Volume 7.85 Å³/atom. Energy 0.0 meV/atom.
By those neighbours, the Li polyhedra share corners and edges with one another and form sheets; the H atoms share N neighbours with one another and form isolated groups. All the bonds between cations and anions together form sheets.

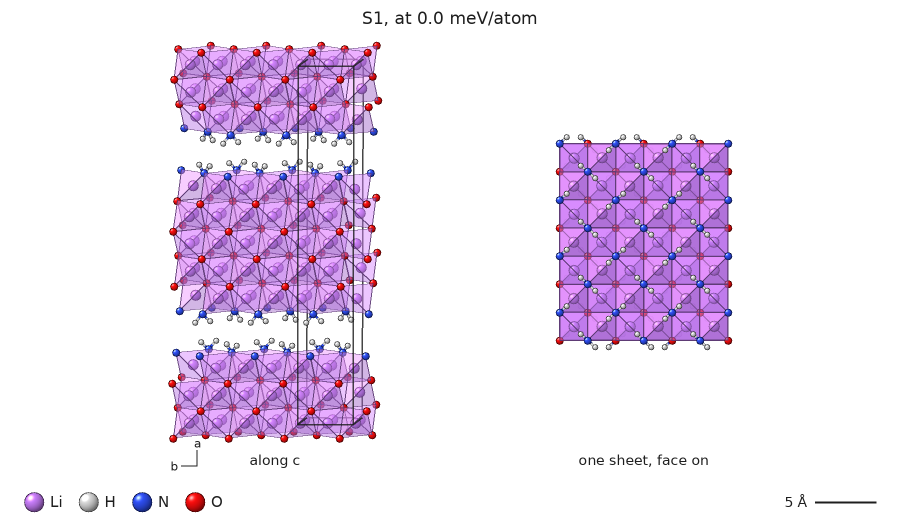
S1, at 0.0 meV/atom, seen along c (left) and as one sheet, face on (right), with its conventional cell outlined. Polyhedra are drawn round Li.

S2, with 40 atoms in the cell that was calculated:
P-1; a 4.623, b 4.635, c 14.989, α 81.2, β 81.9, γ 90.0
Li 2i 0.887 0.650 0.189
Li 2i 0.178 0.422 0.655
Li 2i 0.613 0.341 0.811
Li 2i 0.678 0.424 0.655
Li 2i 0.250 0.500 0.500
Li 2i 0.398 0.158 0.190
Li 2i 0.679 0.924 0.655
Li 2i 0.102 0.850 0.810
Li 2i 0.179 0.922 0.655
Li 2i 0.750 0.000 0.500
H 2i 0.174 0.421 0.934
H 2i 0.674 0.148 0.934
H 2i 0.071 0.079 0.067
H 2i 0.429 0.649 0.933
N 2i 0.179 0.944 0.110
N 2i 0.679 0.443 0.110
O 2i 0.964 0.211 0.578
O 2i 0.107 0.365 0.267
O 2i 0.464 0.711 0.578
O 2i 0.607 0.865 0.267
Li has 4 N/O at 1.98–2.03 Å; H has 1 N at 1.02 Å.
Volume 7.85 Å³/atom. Energy 0.0 meV/atom.
By those neighbours, the Li polyhedra share corners and edges with one another and form sheets; the H atoms share N neighbours with one another and form isolated groups. All the bonds between cations and anions together form sheets.

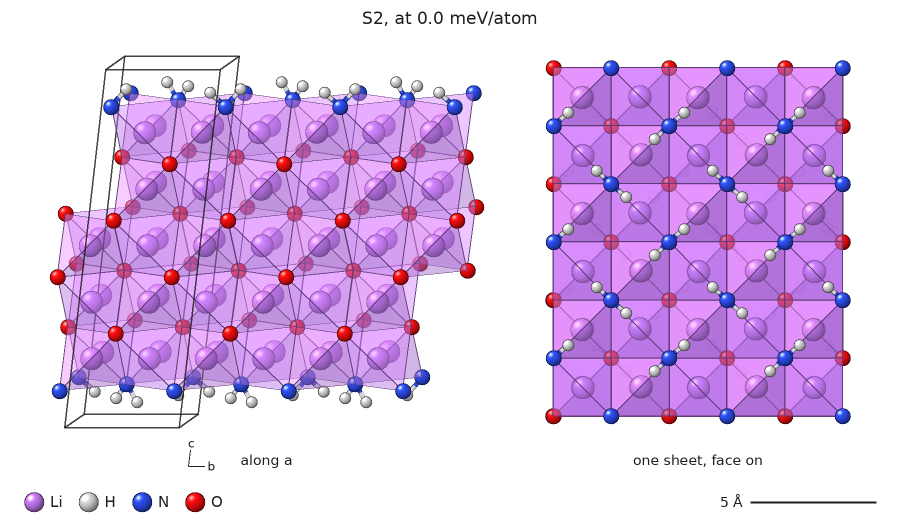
S2, at 0.0 meV/atom, seen along a (left) and as one sheet, face on (right), with its conventional cell outlined. Polyhedra are drawn round Li.

S3, with 40 atoms in the cell that was calculated:
P-1; a 4.626, b 4.633, c 14.955, α 98.9, β 96.8, γ 90.0
Li 2i 0.874 0.659 0.810
Li 2i 0.637 0.850 0.190
Li 2i 0.690 0.922 0.345
Li 2i 0.809 0.577 0.655
Li 2i 0.626 0.350 0.190
Li 2i 0.691 0.422 0.345
Li 2i 0.810 0.077 0.655
Li 2i 0.863 0.159 0.810
Li 2i 0.750 0.000 0.500
Li 2i 0.750 0.500 0.500
H 2i 0.711 0.919 0.066
H 2i 0.038 0.849 0.933
H 2i 0.462 0.418 0.067
H 2i 0.211 0.649 0.066
N 2i 0.149 0.943 0.889
N 2i 0.351 0.556 0.111
O 2i 0.470 0.711 0.422
O 2i 0.030 0.789 0.578
O 2i 0.589 0.866 0.733
O 2i 0.911 0.634 0.267
Li has 4 N/O at 1.98–2.03 Å; H has 1 N at 1.02 Å.
Volume 7.86 Å³/atom. Energy 0.0 meV/atom.
By those neighbours, the Li polyhedra share corners and edges with one another and form sheets; the H atoms share N neighbours with one another and form isolated groups. All the bonds between cations and anions together form sheets.

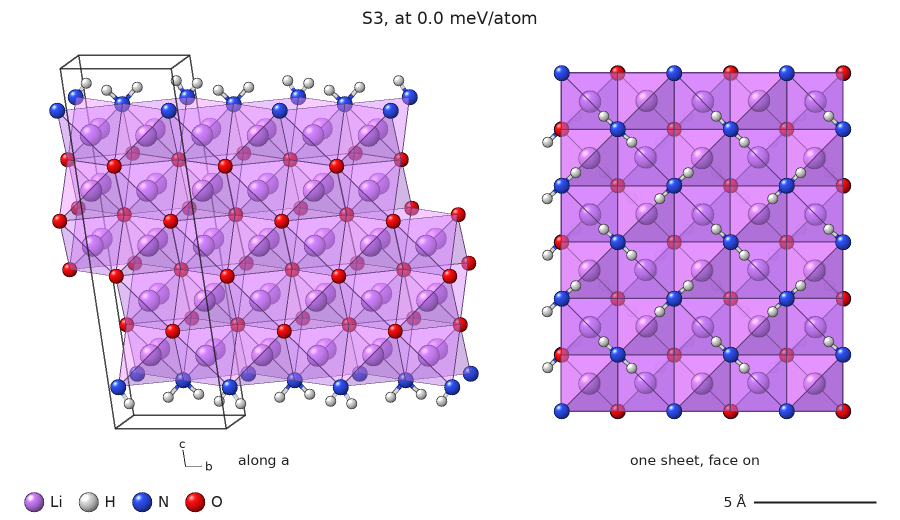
S3, at 0.0 meV/atom, seen along a (left) and as one sheet, face on (right), with its conventional cell outlined. Polyhedra are drawn round Li.

S4, with 40 atoms in the cell that was calculated:
C2/c; a 29.592, b 4.636, c 4.623, α 90.0, β 98.6, γ 90.0
Li 8f 0.656 0.004 0.405
Li 4e 0.000 0.000 0.250
Li 8f 0.578 0.001 0.824
Li 8f 0.578 0.499 0.325
Li 8f 0.656 0.496 0.894
Li 4e 0.000 0.500 0.250
H 8f 0.783 0.363 0.419
H 8f 0.717 0.637 0.336
N 8f 0.695 0.750 0.188
O 8f 0.539 0.750 0.037
O 8f 0.617 0.250 0.112
Li has 4 N/O at 1.98–2.03 Å; H has 1 N at 1.02 Å.
Volume 7.84 Å³/atom. Energy 0.0 meV/atom.
By those neighbours, the Li polyhedra share corners and edges with one another and form sheets; the H atoms share N neighbours with one another and form isolated groups. All the bonds between cations and anions together form sheets.

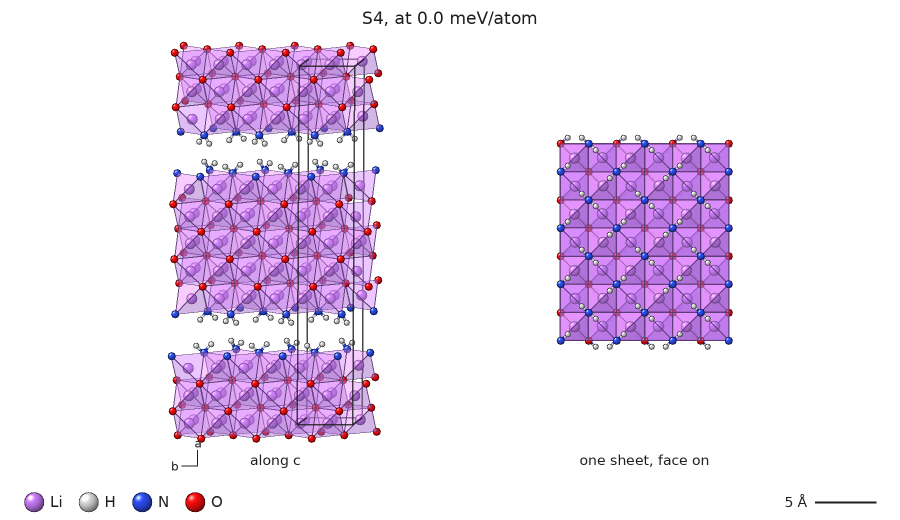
S4, at 0.0 meV/atom, seen along c (left) and as one sheet, face on (right), with its conventional cell outlined. Polyhedra are drawn round Li.

S5, with 40 atoms in the cell that was calculated:
P-1; a 4.626, b 4.630, c 14.907, α 94.2, β 92.8, γ 90.0
Li 2i 0.294 0.077 0.307
Li 2i 0.725 0.964 0.847
Li 2i 0.206 0.933 0.694
Li 2i 0.225 0.963 0.847
Li 2i 0.750 0.000 0.000
Li 2i 0.805 0.567 0.306
Li 2i 0.226 0.463 0.847
Li 2i 0.695 0.423 0.693
Li 2i 0.726 0.464 0.847
Li 2i 0.250 0.500 0.000
H 2i 0.810 0.766 0.571
H 2i 0.310 0.029 0.572
H 2i 0.446 0.732 0.428
H 2i 0.057 0.530 0.573
N 2i 0.562 0.840 0.385
N 2i 0.061 0.340 0.385
O 2i 0.488 0.232 0.923
O 2i 0.537 0.304 0.230
O 2i 0.988 0.732 0.923
O 2i 0.037 0.804 0.230
Li has 4 N/O at 1.98–2.04 Å; H has 1 N at 1.02 Å.
Volume 7.95 Å³/atom. Energy +0.5 meV/atom.
By those neighbours, the Li polyhedra share corners and edges with one another and form sheets; the H atoms share N neighbours with one another and form isolated groups. All the bonds between cations and anions together form sheets.

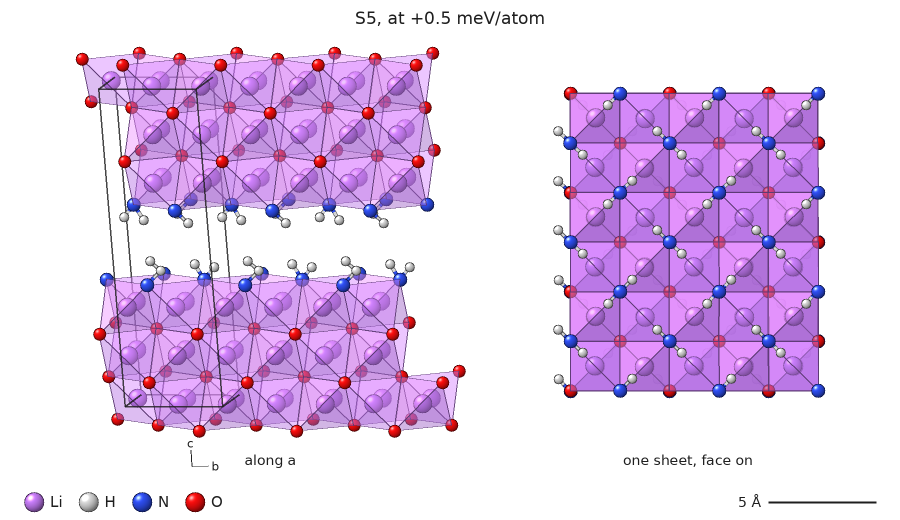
S5, at +0.5 meV/atom, seen along a (left) and as one sheet, face on (right), with its conventional cell outlined. Polyhedra are drawn round Li.

S6, with 40 atoms in the cell that was calculated:
P-1; a 4.627, b 4.629, c 14.974, α 94.4, β 95.6, γ 90.0
Li 2i 0.091 0.821 0.306
Li 2i 0.500 0.750 0.000
Li 2i 0.047 0.289 0.153
Li 2i 0.899 0.679 0.693
Li 2i 0.548 0.788 0.153
Li 2i 0.601 0.331 0.306
Li 2i 0.453 0.712 0.847
Li 2i 0.409 0.169 0.694
Li 2i 0.952 0.211 0.847
Li 2i 0.000 0.750 0.000
H 2i 0.994 0.274 0.572
H 2i 0.736 0.776 0.572
H 2i 0.507 0.984 0.427
H 2i 0.236 0.515 0.572
N 2i 0.371 0.095 0.384
N 2i 0.870 0.596 0.385
O 2i 0.274 0.019 0.077
O 2i 0.774 0.519 0.077
O 2i 0.822 0.057 0.230
O 2i 0.322 0.557 0.230
Li has 4 N/O at 1.98–2.04 Å; H has 1 N at 1.02 Å.
Volume 7.96 Å³/atom. Energy +0.6 meV/atom.
By those neighbours, the Li polyhedra share corners and edges with one another and form sheets; the H atoms share N neighbours with one another and form isolated groups. All the bonds between cations and anions together form sheets.

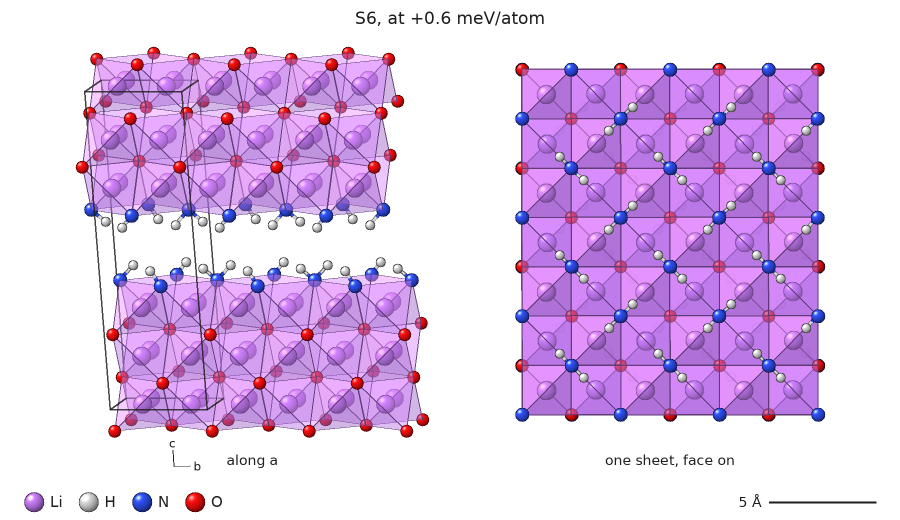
S6, at +0.6 meV/atom, seen along a (left) and as one sheet, face on (right), with its conventional cell outlined. Polyhedra are drawn round Li.

S7, with 40 atoms in the cell that was calculated:
P-1; a 4.628, b 4.629, c 14.949, α 94.9, β 93.8, γ 90.0
Li 2i 0.689 0.922 0.194
Li 2i 0.821 0.589 0.806
Li 2i 0.784 0.041 0.653
Li 2i 0.716 0.958 0.347
Li 2i 0.811 0.089 0.806
Li 2i 0.782 0.541 0.653
Li 2i 0.718 0.458 0.347
Li 2i 0.679 0.421 0.194
Li 2i 0.750 0.500 0.500
Li 2i 0.750 0.000 0.500
H 2i 0.469 0.489 0.926
H 2i 0.030 0.253 0.072
H 2i 0.712 0.249 0.928
H 2i 0.788 0.012 0.072
N 2i 0.917 0.145 0.116
N 2i 0.583 0.355 0.884
O 2i 0.516 0.271 0.577
O 2i 0.984 0.229 0.423
O 2i 0.451 0.187 0.270
O 2i 0.050 0.313 0.730
Li has 4 N/O at 1.98–2.04 Å; H has 1 N at 1.02 Å.
Volume 7.96 Å³/atom. Energy +0.6 meV/atom.
By those neighbours, the Li polyhedra share corners and edges with one another and form sheets; the H atoms share N neighbours with one another and form isolated groups. All the bonds between cations and anions together form sheets.

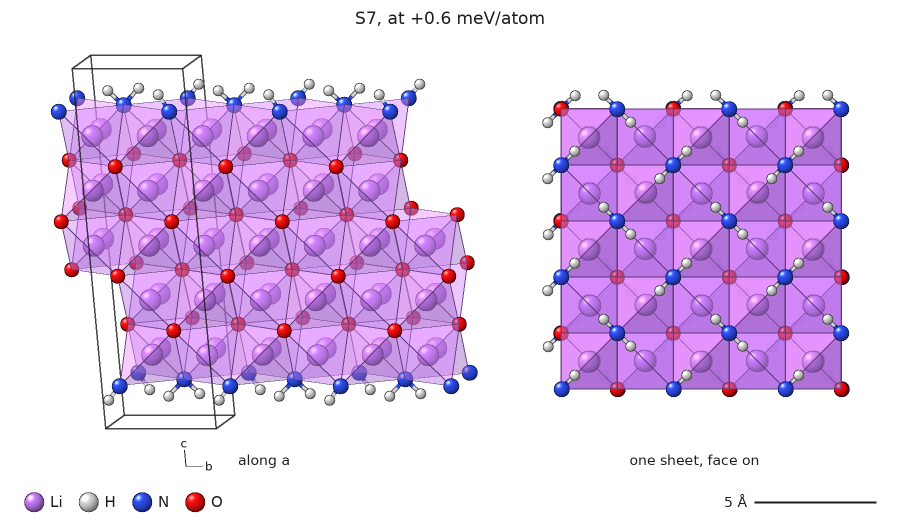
S7, at +0.6 meV/atom, seen along a (left) and as one sheet, face on (right), with its conventional cell outlined. Polyhedra are drawn round Li.

S8, with 40 atoms in the cell that was calculated:
P-1; a 4.628, b 4.628, c 15.174, α 90.3, β 98.7, γ 90.0
Li 2i 0.395 0.510 0.803
Li 2i 0.675 0.498 0.348
Li 2i 0.105 0.500 0.197
Li 2i 0.175 0.497 0.348
Li 2i 0.750 0.500 0.500
Li 2i 0.250 0.000 0.500
Li 2i 0.905 0.000 0.803
Li 2i 0.176 0.997 0.348
Li 2i 0.595 0.990 0.197
Li 2i 0.676 0.998 0.348
H 2i 0.670 0.364 0.076
H 2i 0.170 0.623 0.076
H 2i 0.588 0.136 0.924
H 2i 0.912 0.123 0.076
N 2i 0.688 0.256 0.881
N 2i 0.188 0.756 0.881
O 2i 0.463 0.749 0.424
O 2i 0.612 0.753 0.727
O 2i 0.963 0.249 0.424
O 2i 0.112 0.253 0.727
Li has 4 N/O at 1.98–2.03 Å; H has 1 N at 1.02 Å.
Volume 8.03 Å³/atom. Energy +0.9 meV/atom.
By those neighbours, the Li polyhedra share corners and edges with one another and form sheets; the H atoms share N neighbours with one another and form isolated groups. All the bonds between cations and anions together form sheets.

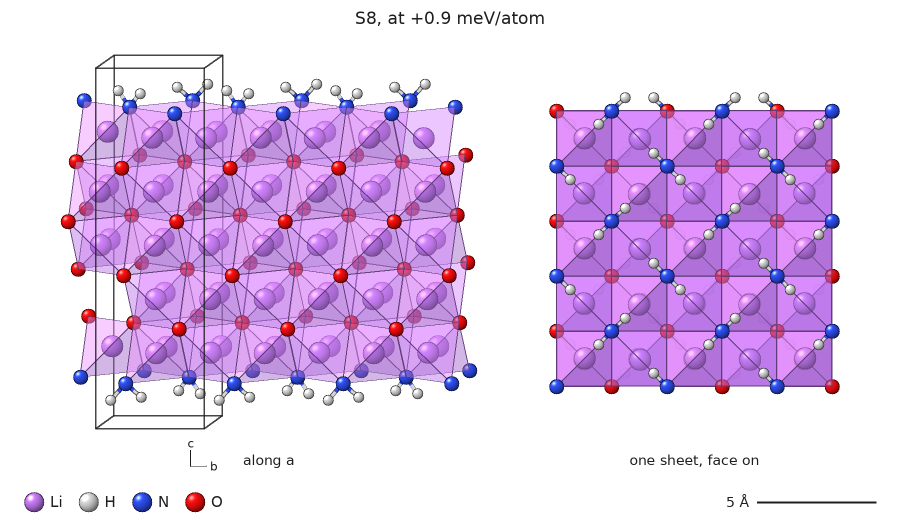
S8, at +0.9 meV/atom, seen along a (left) and as one sheet, face on (right), with its conventional cell outlined. Polyhedra are drawn round Li.

S9, with 40 atoms in the cell that was calculated:
P-1; a 4.628, b 4.628, c 15.136, α 90.5, β 98.1, γ 90.0
Li 2i 0.384 0.014 0.304
Li 2i 0.680 0.996 0.848
Li 2i 0.116 0.996 0.696
Li 2i 0.180 0.995 0.848
Li 2i 0.750 0.000 0.000
Li 2i 0.894 0.504 0.304
Li 2i 0.181 0.495 0.848
Li 2i 0.606 0.486 0.696
Li 2i 0.681 0.496 0.848
Li 2i 0.250 0.500 0.000
H 2i 0.684 0.859 0.576
H 2i 0.184 0.117 0.576
H 2i 0.574 0.641 0.424
H 2i 0.925 0.617 0.576
N 2i 0.675 0.761 0.381
N 2i 0.175 0.261 0.381
O 2i 0.465 0.248 0.924
O 2i 0.604 0.257 0.228
O 2i 0.965 0.748 0.924
O 2i 0.104 0.757 0.228
Li has 4 N/O at 1.98–2.03 Å; H has 1 N at 1.02 Å.
Volume 8.02 Å³/atom. Energy +0.9 meV/atom.
By those neighbours, the Li polyhedra share corners and edges with one another and form sheets; the H atoms share N neighbours with one another and form isolated groups. All the bonds between cations and anions together form sheets.

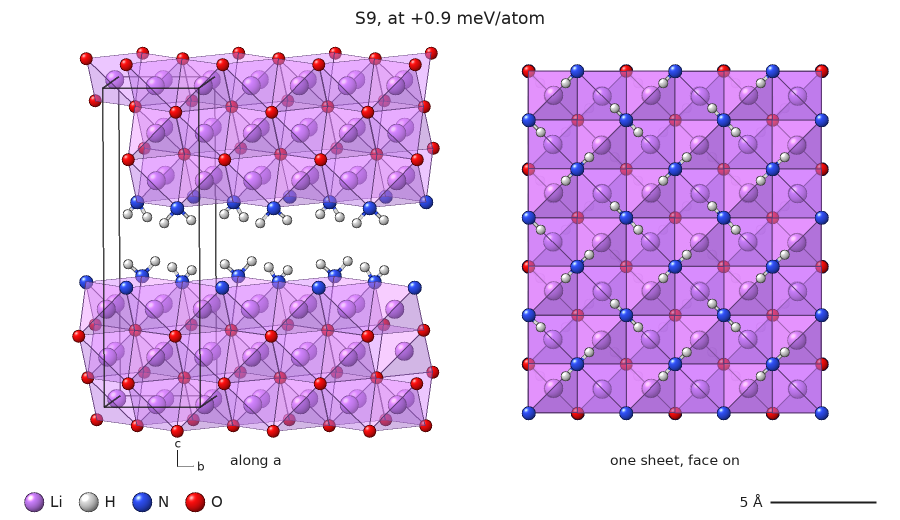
S9, at +0.9 meV/atom, seen along a (left) and as one sheet, face on (right), with its conventional cell outlined. Polyhedra are drawn round Li.

S10, with 40 atoms in the cell that was calculated:
P-1; a 4.628, b 4.628, c 15.168, α 91.2, β 98.6, γ 90.0
Li 2i 0.394 0.525 0.303
Li 2i 0.096 0.985 0.696
Li 2i 0.176 0.989 0.848
Li 2i 0.325 0.509 0.152
Li 2i 0.596 0.975 0.696
Li 2i 0.676 0.991 0.848
Li 2i 0.825 0.511 0.152
Li 2i 0.894 0.515 0.304
Li 2i 0.750 0.000 0.000
Li 2i 0.250 0.500 0.000
H 2i 0.913 0.102 0.576
H 2i 0.328 0.656 0.424
H 2i 0.413 0.844 0.576
H 2i 0.172 0.602 0.576
N 2i 0.187 0.775 0.381
N 2i 0.314 0.725 0.619
O 2i 0.463 0.745 0.924
O 2i 0.037 0.755 0.076
O 2i 0.111 0.265 0.228
O 2i 0.389 0.235 0.773
Li has 4 N/O at 1.98–2.03 Å; H has 1 N at 1.02 Å.
Volume 8.03 Å³/atom. Energy +0.9 meV/atom.
By those neighbours, the Li polyhedra share corners and edges with one another and form sheets; the H atoms share N neighbours with one another and form isolated groups. All the bonds between cations and anions together form sheets.

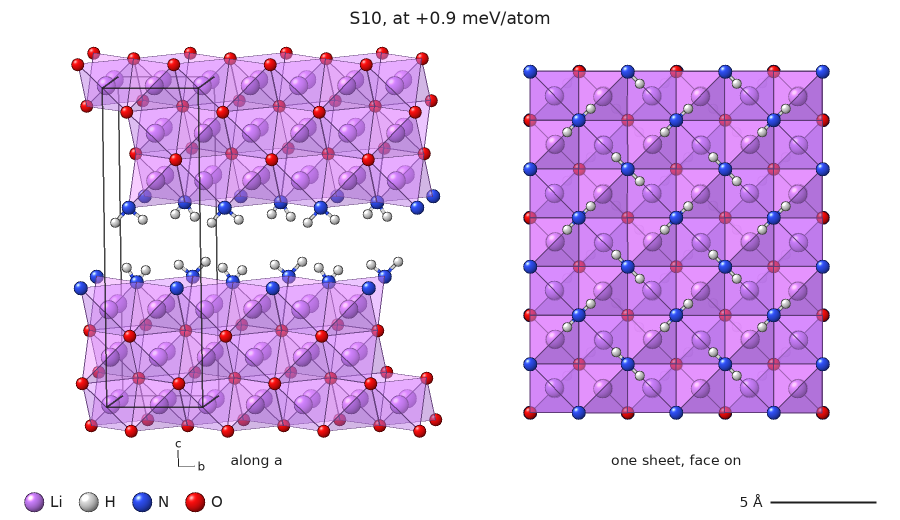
S10, at +0.9 meV/atom, seen along a (left) and as one sheet, face on (right), with its conventional cell outlined. Polyhedra are drawn round Li.

S11, with 40 atoms in the cell that was calculated:
P1; a 4.628, b 4.628, c 15.134, α 88.8, β 82.6, γ 90.0
Li 0.611 0.978 0.305
Li 0.358 0.030 0.698
Li 0.299 0.014 0.850
Li 0.670 0.994 0.153
Li 0.858 0.020 0.698
Li 0.799 0.015 0.850
Li 0.170 0.993 0.153
Li 0.111 0.988 0.305
Li 0.235 0.004 0.002
Li 0.735 0.004 0.002
Li 0.101 0.488 0.305
Li 0.868 0.520 0.698
Li 0.798 0.515 0.850
Li 0.171 0.493 0.153
Li 0.368 0.530 0.698
Li 0.298 0.514 0.850
Li 0.671 0.494 0.153
Li 0.601 0.478 0.305
Li 0.735 0.504 0.002
Li 0.235 0.504 0.002
H 0.286 0.163 0.578
H 0.684 0.846 0.425
H 0.787 0.902 0.578
H 0.425 0.346 0.425
H 0.543 0.663 0.578
H 0.184 0.104 0.425
H 0.043 0.402 0.578
H 0.924 0.604 0.425
N 0.323 0.227 0.382
N 0.646 0.781 0.621
N 0.823 0.728 0.382
N 0.146 0.280 0.621
O 0.517 0.759 0.926
O 0.452 0.249 0.077
O 0.388 0.738 0.229
O 0.581 0.270 0.774
O 0.017 0.259 0.926
O 0.952 0.749 0.077
O 0.888 0.238 0.229
O 0.081 0.770 0.774
Li has 4 N/O at 1.98–2.03 Å; H has 1 N at 1.02 Å.
Volume 8.03 Å³/atom. Energy +0.9 meV/atom.
By those neighbours, the Li polyhedra share corners and edges with one another and form sheets; the H atoms share N neighbours with one another and form isolated groups. All the bonds between cations and anions together form sheets.

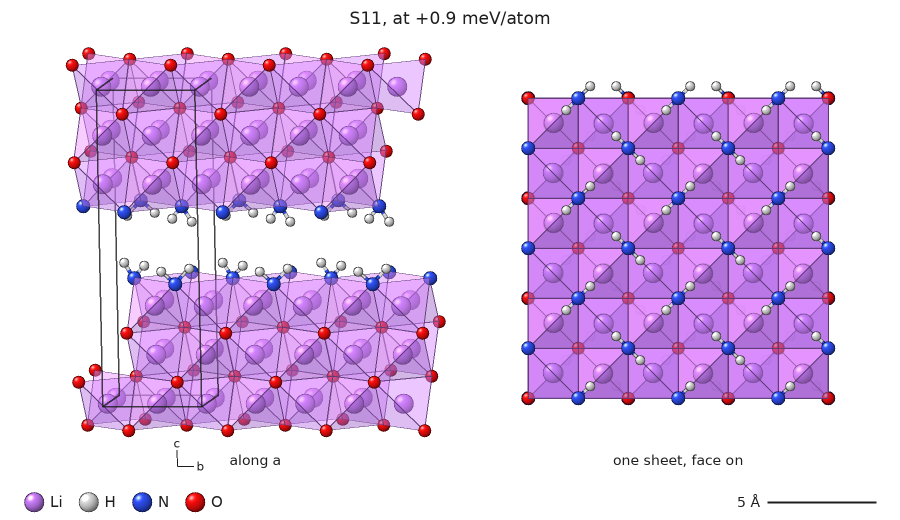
S11, at +0.9 meV/atom, seen along a (left) and as one sheet, face on (right), with its conventional cell outlined. Polyhedra are drawn round Li.

S12, with 40 atoms in the cell that was calculated:
P-1; a 4.625, b 4.631, c 15.131, α 97.6, β 94.1, γ 90.0
Li 2i 0.066 0.377 0.304
Li 2i 0.423 0.114 0.696
Li 2i 0.465 0.185 0.848
Li 2i 0.036 0.316 0.152
Li 2i 0.434 0.614 0.696
Li 2i 0.464 0.685 0.848
Li 2i 0.035 0.816 0.152
Li 2i 0.077 0.877 0.304
Li 2i 0.000 0.750 0.000
Li 2i 0.500 0.250 0.000
H 2i 0.277 0.934 0.576
H 2i 0.526 0.432 0.575
H 2i 0.223 0.800 0.424
H 2i 0.027 0.700 0.575
N 2i 0.340 0.665 0.382
N 2i 0.840 0.164 0.382
O 2i 0.232 0.967 0.924
O 2i 0.303 0.098 0.228
O 2i 0.196 0.401 0.772
O 2i 0.732 0.467 0.924
Li has 4 N/O at 1.98–2.03 Å; H has 1 N at 1.02 Å.
Volume 8.01 Å³/atom. Energy +0.9 meV/atom.
By those neighbours, the Li polyhedra share corners and edges with one another and form sheets; the H atoms share N neighbours with one another and form isolated groups. All the bonds between cations and anions together form sheets.

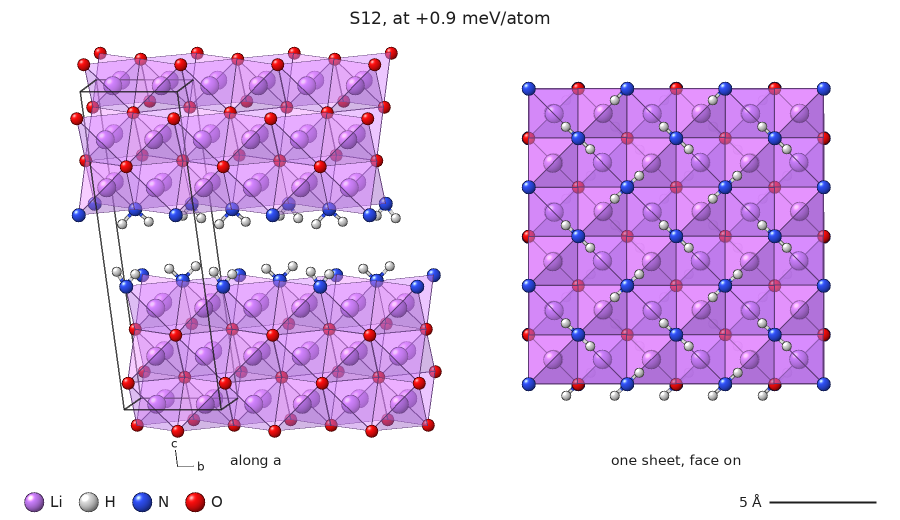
S12, at +0.9 meV/atom, seen along a (left) and as one sheet, face on (right), with its conventional cell outlined. Polyhedra are drawn round Li.

S13, with 40 atoms in the cell that was calculated:
P-1; a 4.627, b 4.628, c 15.083, α 92.8, β 96.0, γ 90.0
Li 2i 0.349 0.052 0.304
Li 2i 0.697 0.977 0.848
Li 2i 0.151 0.958 0.696
Li 2i 0.197 0.976 0.848
Li 2i 0.750 0.000 0.000
Li 2i 0.860 0.542 0.304
Li 2i 0.198 0.476 0.848
Li 2i 0.640 0.448 0.696
Li 2i 0.698 0.477 0.848
Li 2i 0.250 0.500 0.000
H 2i 0.733 0.804 0.576
H 2i 0.232 0.064 0.576
H 2i 0.525 0.695 0.424
H 2i 0.976 0.564 0.576
N 2i 0.631 0.810 0.381
N 2i 0.131 0.309 0.381
O 2i 0.474 0.238 0.924
O 2i 0.578 0.285 0.228
O 2i 0.974 0.738 0.924
O 2i 0.078 0.785 0.228
Li has 4 N/O at 1.98–2.03 Å; H has 1 N at 1.02 Å.
Volume 8.02 Å³/atom. Energy +0.9 meV/atom.
By those neighbours, the Li polyhedra share corners and edges with one another and form sheets; the H atoms share N neighbours with one another and form isolated groups. All the bonds between cations and anions together form sheets.

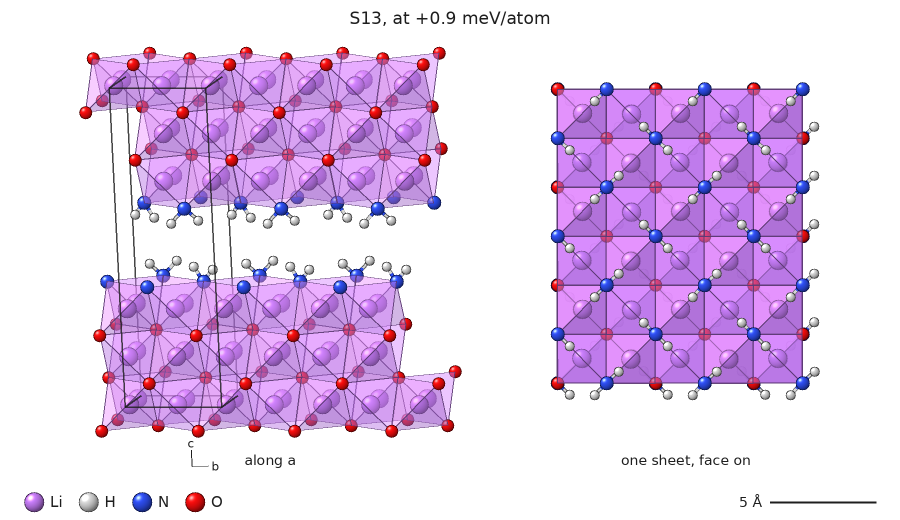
S13, at +0.9 meV/atom, seen along a (left) and as one sheet, face on (right), with its conventional cell outlined. Polyhedra are drawn round Li.

S14, with 40 atoms in the cell that was calculated:
P-1; a 4.626, b 4.629, c 15.166, α 81.6, β 88.0, γ 90.0
Li 2i 0.540 0.391 0.196
Li 2i 0.483 0.677 0.652
Li 2i 0.471 0.109 0.804
Li 2i 0.482 0.177 0.652
Li 2i 0.500 0.750 0.500
Li 2i 0.029 0.901 0.196
Li 2i 0.982 0.178 0.652
Li 2i 0.960 0.600 0.804
Li 2i 0.983 0.678 0.652
Li 2i 0.000 0.250 0.500
H 2i 0.326 0.678 0.924
H 2i 0.581 0.177 0.924
H 2i 0.174 0.584 0.076
H 2i 0.081 0.915 0.924
N 2i 0.293 0.682 0.119
N 2i 0.793 0.183 0.119
O 2i 0.741 0.464 0.576
O 2i 0.776 0.609 0.272
O 2i 0.241 0.964 0.576
O 2i 0.276 0.109 0.272
Li has 4 N/O at 1.98–2.03 Å; H has 1 N at 1.02 Å.
Volume 8.03 Å³/atom. Energy +1.0 meV/atom.
By those neighbours, the Li polyhedra share corners and edges with one another and form sheets; the H atoms share N neighbours with one another and form isolated groups. All the bonds between cations and anions together form sheets.

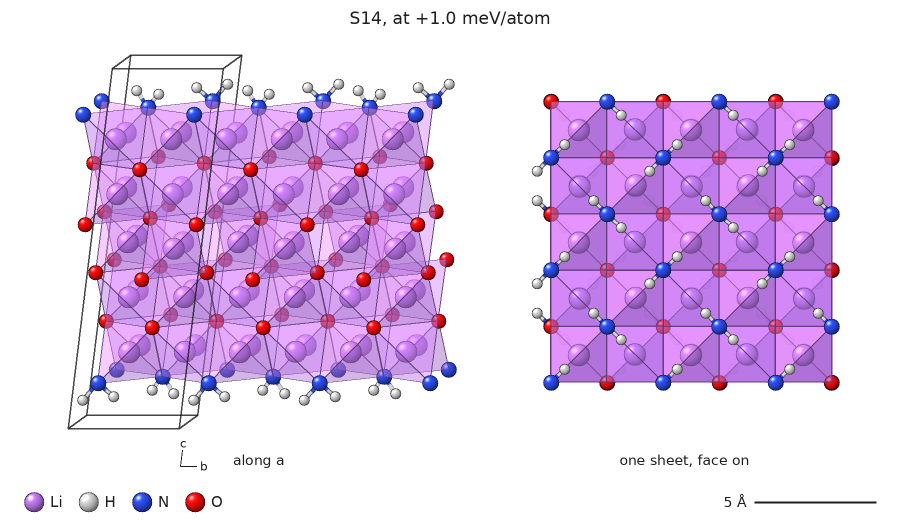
S14, at +1.0 meV/atom, seen along a (left) and as one sheet, face on (right), with its conventional cell outlined. Polyhedra are drawn round Li.

S15, with 40 atoms in the cell that was calculated:
P-1; a 4.623, b 4.633, c 15.170, α 98.7, β 94.3, γ 90.0
Li 2i 0.419 0.595 0.196
Li 2i 0.070 0.896 0.805
Li 2i 0.537 0.325 0.652
Li 2i 0.962 0.174 0.348
Li 2i 0.570 0.905 0.805
Li 2i 0.037 0.326 0.652
Li 2i 0.462 0.175 0.348
Li 2i 0.919 0.604 0.196
Li 2i 0.500 0.250 0.500
Li 2i 0.000 0.250 0.500
H 2i 0.482 0.097 0.926
H 2i 0.275 0.404 0.076
H 2i 0.981 0.823 0.926
H 2i 0.226 0.324 0.924
N 2i 0.655 0.811 0.118
N 2i 0.845 0.689 0.882
O 2i 0.269 0.038 0.576
O 2i 0.231 0.462 0.424
O 2i 0.194 0.887 0.272
O 2i 0.306 0.613 0.728
Li has 4 N/O at 1.98–2.03 Å; H has 1 N at 1.02 Å.
Volume 8.01 Å³/atom. Energy +1.0 meV/atom.
By those neighbours, the Li polyhedra share corners and edges with one another and form sheets; the H atoms share N neighbours with one another and form isolated groups. All the bonds between cations and anions together form sheets.

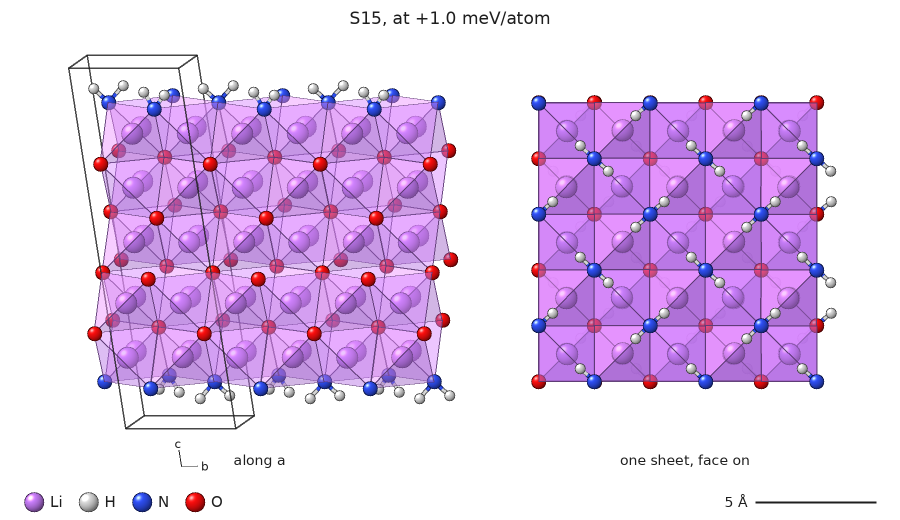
S15, at +1.0 meV/atom, seen along a (left) and as one sheet, face on (right), with its conventional cell outlined. Polyhedra are drawn round Li.

S16, with 40 atoms in the cell that was calculated:
P-1; a 4.628, b 4.628, c 15.119, α 88.5, β 82.9, γ 90.0
Li 2i 0.633 0.469 0.803
Li 2i 0.312 0.513 0.348
Li 2i 0.867 0.522 0.197
Li 2i 0.811 0.514 0.348
Li 2i 0.250 0.500 0.500
Li 2i 0.123 0.979 0.804
Li 2i 0.810 0.014 0.348
Li 2i 0.377 0.032 0.196
Li 2i 0.310 0.013 0.348
Li 2i 0.750 0.000 0.500
H 2i 0.292 0.666 0.077
H 2i 0.793 0.407 0.076
H 2i 0.449 0.834 0.924
H 2i 0.050 0.907 0.076
N 2i 0.347 0.716 0.881
N 2i 0.847 0.217 0.881
O 2i 0.530 0.257 0.424
O 2i 0.409 0.230 0.727
O 2i 0.030 0.757 0.424
O 2i 0.909 0.730 0.727
Li has 4 N/O at 1.98–2.03 Å; H has 1 N at 1.02 Å.
Volume 8.03 Å³/atom. Energy +1.0 meV/atom.
By those neighbours, the Li polyhedra share corners and edges with one another and form sheets; the H atoms share N neighbours with one another and form isolated groups. All the bonds between cations and anions together form sheets.

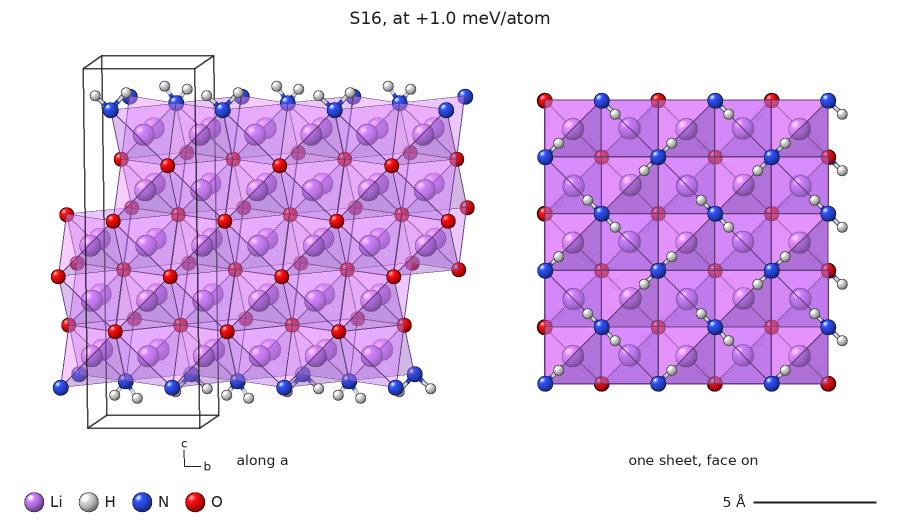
S16, at +1.0 meV/atom, seen along a (left) and as one sheet, face on (right), with its conventional cell outlined. Polyhedra are drawn round Li.

S17, with 40 atoms in the cell that was calculated:
P-1; a 4.626, b 4.630, c 15.059, α 91.8, β 95.7, γ 90.0
Li 2i 0.843 0.036 0.804
Li 2i 0.200 0.985 0.348
Li 2i 0.657 0.974 0.196
Li 2i 0.700 0.984 0.348
Li 2i 0.250 0.000 0.500
Li 2i 0.354 0.526 0.804
Li 2i 0.701 0.484 0.348
Li 2i 0.146 0.464 0.196
Li 2i 0.201 0.485 0.348
Li 2i 0.750 0.500 0.500
H 2i 0.239 0.826 0.076
H 2i 0.739 0.088 0.076
H 2i 0.015 0.675 0.925
H 2i 0.485 0.589 0.075
N 2i 0.123 0.789 0.881
N 2i 0.623 0.288 0.881
O 2i 0.975 0.242 0.424
O 2i 0.074 0.273 0.728
O 2i 0.475 0.742 0.424
O 2i 0.574 0.773 0.728
Li has 4 N/O at 1.98–2.03 Å; H has 1 N at 1.02 Å.
Volume 8.02 Å³/atom. Energy +1.0 meV/atom.
By those neighbours, the Li polyhedra share corners and edges with one another and form sheets; the H atoms share N neighbours with one another and form isolated groups. All the bonds between cations and anions together form sheets.

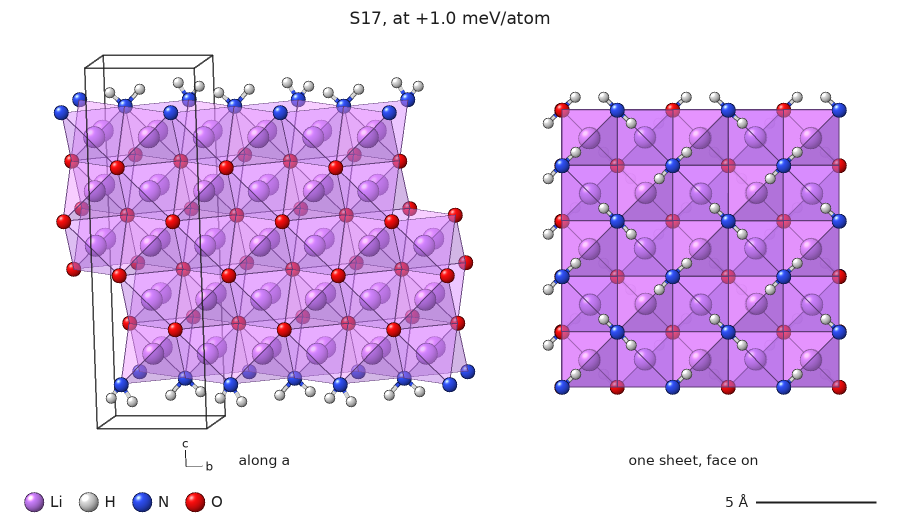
S17, at +1.0 meV/atom, seen along a (left) and as one sheet, face on (right), with its conventional cell outlined. Polyhedra are drawn round Li.

S18, with 40 atoms in the cell that was calculated:
P-1; a 4.625, b 4.630, c 15.082, α 89.8, β 83.7, γ 90.0
Li 2i 0.636 0.992 0.804
Li 2i 0.854 0.499 0.196
Li 2i 0.805 0.502 0.348
Li 2i 0.696 0.999 0.652
Li 2i 0.865 0.999 0.196
Li 2i 0.804 0.002 0.348
Li 2i 0.695 0.499 0.652
Li 2i 0.646 0.492 0.804
Li 2i 0.750 0.000 0.500
Li 2i 0.750 0.500 0.500
H 2i 0.530 0.137 0.076
H 2i 0.722 0.363 0.923
H 2i 0.778 0.372 0.076
H 2i 0.970 0.128 0.924
N 2i 0.863 0.246 0.881
N 2i 0.637 0.255 0.119
O 2i 0.527 0.251 0.424
O 2i 0.973 0.249 0.576
O 2i 0.418 0.247 0.728
O 2i 0.082 0.253 0.272
Li has 4 N/O at 1.98–2.03 Å; H has 1 N at 1.02 Å.
Volume 8.03 Å³/atom. Energy +1.0 meV/atom.

S19, with 40 atoms in the cell that was calculated:
P-1; a 4.627, b 4.628, c 15.107, α 83.6, β 87.8, γ 90.0
Li 2i 0.043 0.856 0.697
Li 2i 0.982 0.194 0.152
Li 2i 0.967 0.644 0.303
Li 2i 0.980 0.694 0.152
Li 2i 0.000 0.250 0.000
Li 2i 0.533 0.366 0.696
Li 2i 0.480 0.695 0.152
Li 2i 0.457 0.134 0.303
Li 2i 0.482 0.195 0.152
Li 2i 0.500 0.750 0.000
H 2i 0.818 0.224 0.423
H 2i 0.076 0.723 0.424
H 2i 0.682 0.035 0.576
H 2i 0.576 0.464 0.424
N 2i 0.798 0.139 0.619
N 2i 0.298 0.640 0.619
O 2i 0.240 0.972 0.076
O 2i 0.279 0.083 0.773
O 2i 0.740 0.472 0.076
O 2i 0.779 0.583 0.773
Li has 4 N/O at 1.98–2.03 Å; H has 1 N at 1.02 Å.
Volume 8.03 Å³/atom. Energy +1.0 meV/atom.

S20, with 40 atoms in the cell that was calculated:
P-1; a 4.626, b 4.630, c 15.144, α 82.5, β 86.6, γ 90.0
Li 2i 0.064 0.885 0.696
Li 2i 0.447 0.625 0.304
Li 2i 0.470 0.684 0.152
Li 2i 0.029 0.814 0.848
Li 2i 0.947 0.615 0.304
Li 2i 0.970 0.686 0.152
Li 2i 0.529 0.816 0.848
Li 2i 0.564 0.875 0.696
Li 2i 0.500 0.750 0.000
Li 2i 0.000 0.750 0.000
H 2i 0.045 0.436 0.424
H 2i 0.207 0.063 0.576
H 2i 0.546 0.700 0.424
H 2i 0.293 0.201 0.424
N 2i 0.824 0.664 0.619
N 2i 0.676 0.837 0.381
O 2i 0.735 0.967 0.076
O 2i 0.765 0.533 0.924
O 2i 0.794 0.097 0.772
O 2i 0.706 0.402 0.228
Li has 4 N/O at 1.98–2.03 Å; H has 1 N at 1.02 Å.
Volume 8.02 Å³/atom. Energy +1.0 meV/atom.

S21, with 40 atoms in the cell that was calculated:
P-1; a 4.627, b 4.628, c 15.091, α 88.7, β 83.7, γ 90.0
Li 2i 0.146 0.972 0.303
Li 2i 0.805 0.011 0.848
Li 2i 0.354 0.018 0.696
Li 2i 0.305 0.012 0.848
Li 2i 0.750 0.000 0.000
Li 2i 0.635 0.482 0.304
Li 2i 0.304 0.512 0.848
Li 2i 0.865 0.528 0.696
Li 2i 0.804 0.511 0.848
Li 2i 0.250 0.500 0.000
H 2i 0.775 0.162 0.577
H 2i 0.276 0.901 0.576
H 2i 0.967 0.339 0.424
H 2i 0.532 0.401 0.576
N 2i 0.863 0.221 0.381
N 2i 0.363 0.722 0.381
O 2i 0.027 0.756 0.924
O 2i 0.918 0.733 0.228
O 2i 0.527 0.256 0.924
O 2i 0.418 0.233 0.227
Li has 4 N/O at 1.98–2.03 Å; H has 1 N at 1.02 Å.
Volume 8.03 Å³/atom. Energy +1.0 meV/atom.

S22, with 40 atoms in the cell that was calculated:
P-1; a 4.624, b 4.632, c 15.175, α 81.3, β 86.2, γ 90.0
Li 2i 0.928 0.604 0.804
Li 2i 0.561 0.905 0.196
Li 2i 0.534 0.825 0.348
Li 2i 0.968 0.674 0.652
Li 2i 0.061 0.895 0.196
Li 2i 0.034 0.826 0.348
Li 2i 0.468 0.675 0.652
Li 2i 0.428 0.596 0.804
Li 2i 0.500 0.750 0.500
Li 2i 0.000 0.750 0.500
H 2i 0.967 0.824 0.075
H 2i 0.785 0.675 0.924
H 2i 0.467 0.095 0.075
H 2i 0.714 0.593 0.076
N 2i 0.167 0.312 0.882
N 2i 0.333 0.189 0.118
O 2i 0.267 0.038 0.424
O 2i 0.233 0.462 0.576
O 2i 0.200 0.887 0.728
O 2i 0.300 0.612 0.272
Li has 4 N/O at 1.98–2.03 Å; H has 1 N at 1.02 Å.
Volume 8.01 Å³/atom. Energy +1.0 meV/atom.

S23, with 40 atoms in the cell that was calculated:
P-1; a 4.626, b 4.630, c 15.161, α 98.1, β 93.0, γ 90.0
Li 2i 0.057 0.895 0.804
Li 2i 0.975 0.181 0.348
Li 2i 0.953 0.605 0.196
Li 2i 0.973 0.680 0.348
Li 2i 0.000 0.250 0.500
Li 2i 0.547 0.385 0.804
Li 2i 0.473 0.679 0.348
Li 2i 0.443 0.114 0.196
Li 2i 0.475 0.179 0.348
Li 2i 0.500 0.750 0.500
H 2i 0.803 0.923 0.077
H 2i 0.055 0.422 0.076
H 2i 0.697 0.814 0.923
H 2i 0.556 0.687 0.076
N 2i 0.815 0.676 0.881
N 2i 0.315 0.175 0.881
O 2i 0.237 0.465 0.424
O 2i 0.289 0.605 0.728
O 2i 0.737 0.965 0.424
O 2i 0.789 0.105 0.728
Li has 4 N/O at 1.98–2.03 Å; H has 1 N at 1.02 Å.
Volume 8.03 Å³/atom. Energy +1.0 meV/atom.

S24, with 40 atoms in the cell that was calculated:
P-1; a 4.625, b 4.631, c 15.175, α 81.3, β 86.7, γ 90.0
Li 2i 0.563 0.405 0.696
Li 2i 0.948 0.104 0.304
Li 2i 0.970 0.174 0.152
Li 2i 0.528 0.325 0.848
Li 2i 0.448 0.094 0.304
Li 2i 0.470 0.175 0.152
Li 2i 0.028 0.326 0.848
Li 2i 0.063 0.396 0.696
Li 2i 0.000 0.250 0.000
Li 2i 0.500 0.250 0.000
H 2i 0.546 0.906 0.425
H 2i 0.704 0.594 0.576
H 2i 0.046 0.173 0.425
H 2i 0.796 0.674 0.424
N 2i 0.323 0.189 0.619
N 2i 0.177 0.311 0.381
O 2i 0.236 0.462 0.076
O 2i 0.264 0.038 0.924
O 2i 0.293 0.613 0.772
O 2i 0.207 0.887 0.228
Li has 4 N/O at 1.98–2.03 Å; H has 1 N at 1.02 Å.
Volume 8.02 Å³/atom. Energy +1.0 meV/atom.

S25, with 20 atoms in the cell that was calculated:
P21; a 4.638, b 3.207, c 10.304, α 90.0, β 92.1, γ 90.0
Li 2a 0.506 0.121 0.079
Li 2a 0.477 0.116 0.763
Li 2a 0.991 0.126 0.770
Li 2a 0.993 0.625 0.923
Li 2a 0.928 0.165 0.403
H 2a 0.335 0.939 0.387
H 2a 0.603 0.994 0.551
N 2a 0.767 0.166 0.593
O 2a 0.233 0.624 0.768
O 2a 0.256 0.623 0.080
Li has 4 N/O at 1.89–2.25 Å; H has 1 N at 1.02 Å.
Volume 7.66 Å³/atom. Energy +1.6 meV/atom.

S26, with 60 atoms in the cell that was calculated:
P1; a 4.619, b 7.320, c 14.824, α 78.6, β 81.1, γ 71.9
Li 0.837 0.600 0.690
Li 0.128 0.397 0.313
Li 0.034 0.781 0.155
Li 0.791 0.550 0.846
Li 0.969 0.752 0.310
Li 0.176 0.448 0.158
Li 0.957 0.216 0.849
Li 0.018 0.268 0.690
Li 0.239 0.499 0.002
Li 0.740 0.499 0.001
Li 0.515 0.272 0.691
Li 0.242 0.002 0.493
Li 0.675 0.447 0.156
Li 0.456 0.218 0.846
Li 0.637 0.373 0.311
Li 0.846 0.106 0.181
Li 0.625 0.884 0.845
Li 0.676 0.937 0.689
Li 0.903 0.163 0.010
Li 0.406 0.165 0.003
Li 0.179 0.940 0.679
Li 0.476 0.726 0.313
Li 0.354 0.113 0.158
Li 0.126 0.886 0.841
Li 0.301 0.060 0.317
Li 0.532 0.779 0.158
Li 0.290 0.552 0.845
Li 0.335 0.605 0.688
Li 0.572 0.832 0.002
Li 0.072 0.833 0.999
H 0.909 0.299 0.451
H 0.855 0.842 0.559
H 0.081 0.565 0.439
H 0.809 0.553 0.564
H 0.777 0.898 0.420
H 0.628 0.402 0.564
H 0.757 0.155 0.420
H 0.583 0.119 0.559
H 0.439 0.475 0.439
H 0.239 0.249 0.562
H 0.603 0.733 0.452
H 0.195 0.709 0.561
N 0.704 0.463 0.609
N 0.275 0.535 0.394
N 0.381 0.134 0.600
N 0.946 0.202 0.407
N 0.030 0.798 0.600
N 0.596 0.859 0.407
O 0.381 0.641 0.075
O 0.598 0.360 0.920
O 0.151 0.412 0.764
O 0.828 0.587 0.237
O 0.044 0.310 0.078
O 0.268 0.026 0.920
O 0.822 0.077 0.762
O 0.469 0.264 0.233
O 0.716 0.970 0.078
O 0.933 0.693 0.919
O 0.482 0.747 0.761
O 0.188 0.912 0.233
Li has 4 N/O at 1.89–2.28 Å; H has 1 N at 1.02 Å.
Volume 7.74 Å³/atom. Energy +1.6 meV/atom.
By those neighbours, the Li polyhedra share corners and edges with one another and form a three-dimensional network; the H atoms share N neighbours with one another and form isolated groups. All the bonds between cations and anions together form a three-dimensional network.

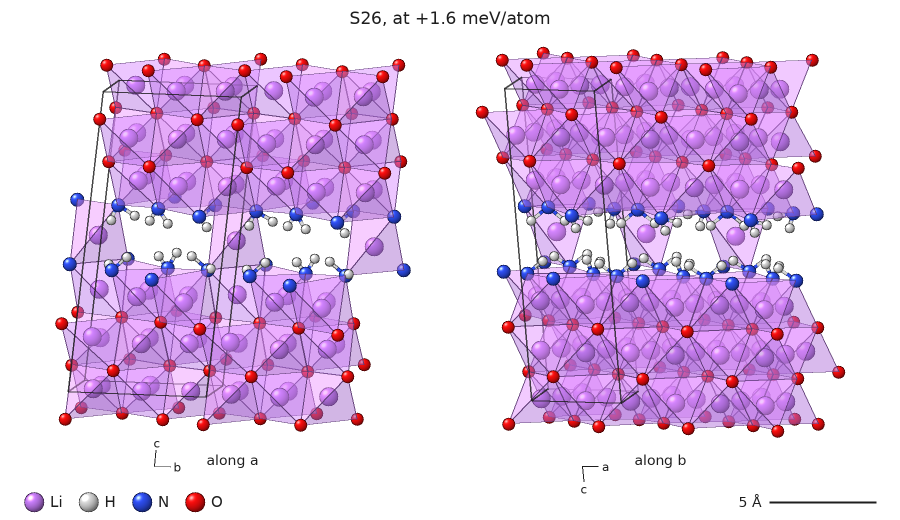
S26, at +1.6 meV/atom, seen along a (left) and along b (right), with its conventional cell outlined. Polyhedra are drawn round Li.

S27, with 60 atoms in the cell that was calculated:
P1; a 4.625, b 7.306, c 14.471, α 90.0, β 90.0, γ 71.9
Li 0.499 0.001 0.182
Li 0.338 0.332 0.810
Li 0.498 0.001 0.003
Li 0.499 0.001 0.341
Li 0.499 0.000 0.818
Li 0.499 0.000 0.656
Li 0.323 0.335 0.343
Li 0.322 0.343 0.189
Li 0.333 0.334 0.498
Li 0.499 0.000 0.498
Li 0.158 0.684 0.186
Li 0.999 0.000 0.809
Li 0.999 0.000 0.650
Li 0.176 0.667 0.343
Li 0.157 0.665 0.809
Li 0.167 0.667 0.654
Li 0.999 0.001 0.317
Li 0.332 0.333 0.654
Li 0.999 0.000 0.488
Li 0.164 0.668 0.498
Li 0.839 0.318 0.186
Li 0.659 0.668 0.810
Li 0.666 0.667 0.654
Li 0.822 0.334 0.343
Li 0.840 0.335 0.809
Li 0.831 0.333 0.654
Li 0.674 0.666 0.343
Li 0.675 0.658 0.189
Li 0.664 0.667 0.498
Li 0.833 0.333 0.498
H 0.140 0.855 0.940
H 0.979 0.885 0.087
H 0.510 0.266 0.934
H 0.019 0.115 0.088
H 0.105 0.565 0.936
H 0.516 0.605 0.061
H 0.489 0.735 0.934
H 0.892 0.703 0.053
H 0.858 0.144 0.940
H 0.102 0.297 0.052
H 0.891 0.435 0.936
H 0.479 0.398 0.061
N 0.188 0.177 0.092
N 0.674 0.166 0.898
N 0.809 0.824 0.091
N 0.323 0.834 0.898
N 0.498 0.501 0.105
N 0.999 0.500 0.892
O 0.664 0.167 0.579
O 0.164 0.170 0.421
O 0.641 0.179 0.264
O 0.168 0.166 0.737
O 0.333 0.833 0.579
O 0.833 0.831 0.421
O 0.356 0.823 0.264
O 0.829 0.835 0.737
O 0.999 0.500 0.580
O 0.499 0.501 0.424
O 0.999 0.501 0.265
O 0.499 0.500 0.736
Li has 4 N/O at 1.91–2.26 Å; H has 1 N at 1.02 Å.
Volume 7.75 Å³/atom. Energy +1.7 meV/atom.
By those neighbours, the Li polyhedra share corners and edges with one another and form a three-dimensional network; the H atoms share N neighbours with one another and form isolated groups. All the bonds between cations and anions together form a three-dimensional network.

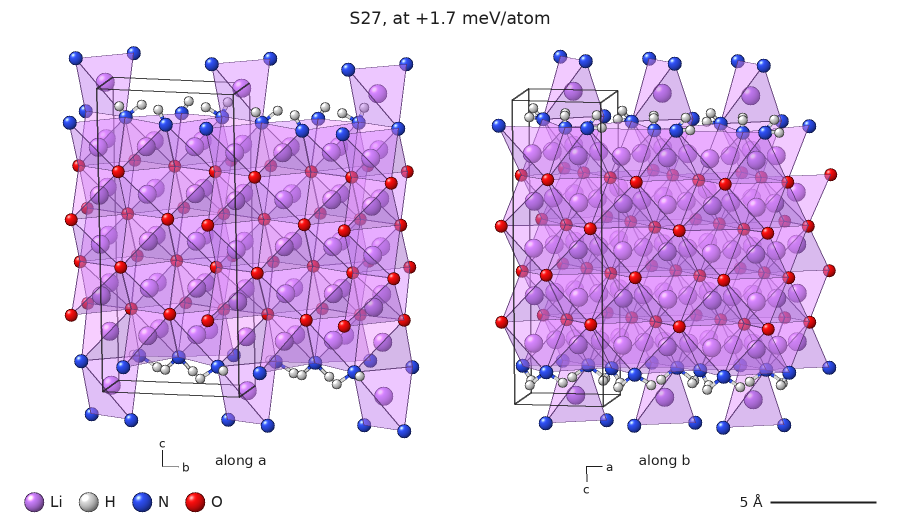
S27, at +1.7 meV/atom, seen along a (left) and along b (right), with its conventional cell outlined. Polyhedra are drawn round Li.

S28, with 20 atoms in the cell that was calculated:
P-421m; a 3.284, b 3.284, c 14.288, α 90.0, β 90.0, γ 90.0
Li 4d 0.500 0.500 0.818
Li 4d 0.000 0.000 0.341
Li 2b 0.000 0.000 0.500
H 4e 0.669 0.831 0.056
N 2c 0.000 0.500 0.898
O 2c 0.500 0.000 0.420
O 2c 0.500 0.000 0.739
Li has 4 N/O at 2.00 Å; H has 1 N at 1.02 Å.
Volume 7.70 Å³/atom. Energy +1.8 meV/atom.

S29, with 40 atoms in the cell that was calculated:
P1; a 3.212, b 4.641, c 20.612, α 90.4, β 91.2, γ 90.5
Li 0.399 0.909 0.551
Li 0.979 0.412 0.952
Li 0.949 0.818 0.638
Li 0.479 0.323 0.868
Li 0.464 0.311 0.713
Li 0.976 0.813 0.792
Li 0.494 0.811 0.871
Li 0.960 0.303 0.634
Li 0.463 0.809 0.714
Li 0.973 0.311 0.791
Li 0.388 0.276 0.053
Li 0.883 0.778 0.454
Li 0.872 0.877 0.134
Li 0.420 0.385 0.372
Li 0.395 0.377 0.215
Li 0.901 0.879 0.291
Li 0.411 0.871 0.368
Li 0.889 0.365 0.138
Li 0.390 0.875 0.213
Li 0.905 0.377 0.293
H 0.694 0.008 0.977
H 0.626 0.499 0.559
H 0.064 0.444 0.528
H 0.230 0.954 0.953
H 0.111 0.185 0.446
H 0.673 0.681 0.028
H 0.137 0.734 0.053
H 0.559 0.245 0.477
N 0.896 0.604 0.549
N 0.450 0.113 0.957
N 0.917 0.575 0.049
N 0.385 0.083 0.456
O 0.963 0.560 0.713
O 0.474 0.063 0.792
O 0.983 0.566 0.868
O 0.451 0.059 0.637
O 0.892 0.626 0.213
O 0.403 0.128 0.293
O 0.912 0.629 0.369
O 0.384 0.122 0.137
Li has 4 N/O at 1.88–2.26 Å; H has 1 N at 1.02 Å.
Volume 7.68 Å³/atom. Energy +2.5 meV/atom.

S30, with 40 atoms in the cell that was calculated:
P1; a 3.283, b 3.283, c 29.017, α 90.0, β 86.8, γ 89.5
Li 0.316 0.303 0.653
Li 0.716 0.299 0.846
Li 0.677 0.299 0.925
Li 0.855 0.803 0.575
Li 0.216 0.799 0.846
Li 0.177 0.799 0.925
Li 0.355 0.303 0.575
Li 0.816 0.803 0.653
Li 0.394 0.303 0.496
Li 0.138 0.800 0.003
Li 0.560 0.301 0.160
Li 0.472 0.302 0.339
Li 0.433 0.302 0.418
Li 0.099 0.800 0.082
Li 0.972 0.802 0.339
Li 0.933 0.802 0.418
Li 0.598 0.300 0.082
Li 0.059 0.801 0.160
Li 0.638 0.300 0.003
Li 0.894 0.803 0.496
H 0.417 0.128 0.784
H 0.455 0.632 0.715
H 0.078 0.469 0.784
H 0.116 0.973 0.715
H 0.171 0.470 0.278
H 0.699 0.631 0.222
H 0.834 0.132 0.278
H 0.359 0.971 0.222
N 0.296 0.803 0.693
N 0.236 0.298 0.807
N 0.540 0.801 0.199
N 0.991 0.301 0.300
O 0.157 0.299 0.964
O 0.374 0.803 0.536
O 0.836 0.303 0.614
O 0.696 0.799 0.885
O 0.913 0.302 0.457
O 0.618 0.800 0.042
O 0.079 0.301 0.121
O 0.452 0.802 0.379
Li has 4 N/O at 2.00 Å; H has 1 N at 1.02 Å.
Volume 7.80 Å³/atom. Energy +2.6 meV/atom.
By those neighbours, the Li polyhedra share corners and edges with one another and form sheets; the H atoms share N neighbours with one another and form isolated groups. All the bonds between cations and anions together form sheets.

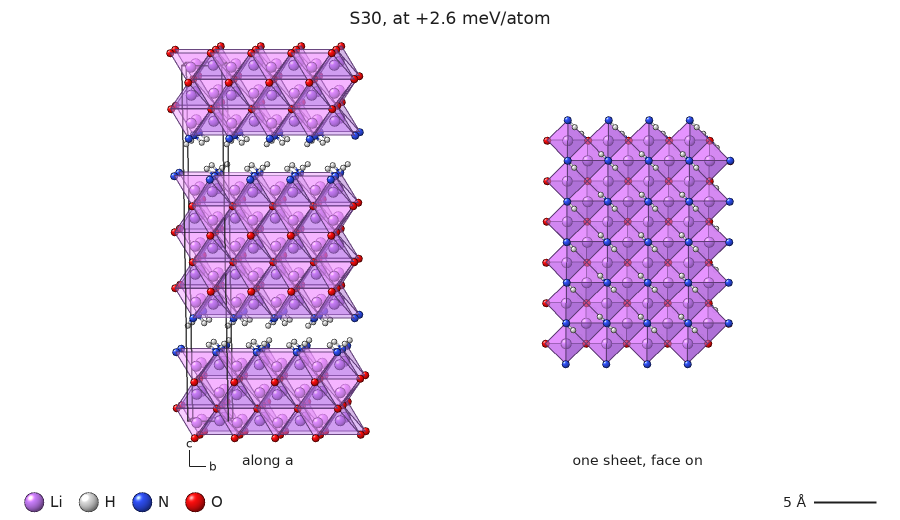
S30, at +2.6 meV/atom, seen along a (left) and as one sheet, face on (right), with its conventional cell outlined. Polyhedra are drawn round Li.

S31, with 60 atoms in the cell that was calculated:
P1; a 4.624, b 7.293, c 14.496, α 90.0, β 90.0, γ 108.0
Li 0.495 0.999 0.186
Li 0.650 0.328 0.813
Li 0.494 0.999 0.001
Li 0.496 0.999 0.347
Li 0.486 0.972 0.823
Li 0.507 0.000 0.663
Li 0.661 0.332 0.350
Li 0.656 0.332 0.193
Li 0.662 0.332 0.505
Li 0.495 0.999 0.505
Li 0.834 0.661 0.195
Li 0.002 0.011 0.813
Li 0.005 0.000 0.660
Li 0.828 0.666 0.351
Li 0.843 0.666 0.816
Li 0.829 0.666 0.661
Li 0.995 0.999 0.195
Li 0.653 0.332 0.660
Li 0.995 0.999 0.506
Li 0.829 0.666 0.506
Li 0.158 0.337 0.195
Li 0.330 0.667 0.683
Li 0.996 0.999 0.350
Li 0.163 0.333 0.350
Li 0.168 0.366 0.820
Li 0.152 0.332 0.662
Li 0.329 0.666 0.353
Li 0.336 0.667 0.194
Li 0.329 0.666 0.514
Li 0.163 0.333 0.506
H 0.964 0.869 0.944
H 0.862 0.858 0.068
H 0.796 0.286 0.937
H 0.135 0.139 0.065
H 0.543 0.472 0.968
H 0.928 0.586 0.067
H 0.131 0.713 0.928
H 0.518 0.728 0.068
H 0.028 0.169 0.935
H 0.478 0.269 0.070
H 0.458 0.623 0.902
H 0.082 0.424 0.066
N 0.321 0.166 0.107
N 0.820 0.164 0.909
N 0.669 0.832 0.106
N 0.155 0.854 0.914
N 0.995 0.499 0.112
N 0.513 0.498 0.900
O 0.829 0.166 0.580
O 0.328 0.166 0.424
O 0.826 0.165 0.266
O 0.328 0.166 0.740
O 0.164 0.835 0.582
O 0.664 0.833 0.425
O 0.164 0.833 0.267
O 0.688 0.844 0.739
O 0.494 0.497 0.582
O 0.994 0.499 0.425
O 0.496 0.499 0.269
O 0.972 0.489 0.736
Li has 4 N/O at 1.90–2.25 Å; H has 1 N at 1.01–1.02 Å.
Volume 7.75 Å³/atom. Energy +2.8 meV/atom.

S32, with 60 atoms in the cell that was calculated:
P-1; a 4.672, b 7.289, c 14.791, α 92.2, β 94.0, γ 108.7
Li 2i 0.667 0.707 0.308
Li 2i 0.989 0.623 0.692
Li 2i 0.539 0.646 0.845
Li 2i 0.628 0.688 0.154
Li 2i 0.493 0.627 0.690
Li 2i 0.083 0.667 0.000
Li 2i 0.171 0.711 0.310
Li 2i 0.039 0.646 0.846
Li 2i 0.128 0.688 0.155
Li 2i 0.583 0.667 0.000
Li 2i 0.340 0.042 0.310
Li 2i 0.206 0.979 0.846
Li 2i 0.295 0.021 0.155
Li 2i 0.161 0.958 0.693
Li 2i 0.750 0.000 0.000
H 2i 0.328 0.889 0.570
H 2i 0.259 0.453 0.431
H 2i 0.277 0.666 0.569
H 2i 0.496 0.663 0.430
H 2i 0.963 0.214 0.569
H 2i 0.933 0.993 0.571
N 2i 0.361 0.553 0.387
N 2i 0.295 0.781 0.613
N 2i 0.019 0.886 0.387
O 2i 0.394 0.823 0.923
O 2i 0.272 0.510 0.077
O 2i 0.483 0.865 0.232
O 2i 0.183 0.469 0.768
O 2i 0.061 0.156 0.923
O 2i 0.151 0.198 0.231
Li has 4 N/O at 1.98–2.02 Å; H has 1 N at 1.02 Å.
Volume 7.92 Å³/atom. Energy +2.9 meV/atom.

S33, with 60 atoms in the cell that was calculated:
P-1; a 4.673, b 7.290, c 14.815, α 92.5, β 94.3, γ 108.7
Li 2i 0.018 0.381 0.308
Li 2i 0.535 0.643 0.845
Li 2i 0.964 0.357 0.154
Li 2i 0.486 0.622 0.690
Li 2i 0.417 0.333 0.000
Li 2i 0.917 0.333 0.000
Li 2i 0.674 0.712 0.308
Li 2i 0.653 0.952 0.690
Li 2i 0.202 0.977 0.847
Li 2i 0.632 0.690 0.154
Li 2i 0.153 0.953 0.693
Li 2i 0.702 0.976 0.845
Li 2i 0.132 0.690 0.155
Li 2i 0.177 0.716 0.309
Li 2i 0.750 0.000 0.000
H 2i 0.333 0.884 0.571
H 2i 0.272 0.458 0.430
H 2i 0.255 0.658 0.570
H 2i 0.503 0.670 0.430
H 2i 0.947 0.206 0.570
H 2i 0.934 0.988 0.571
N 2i 0.714 0.225 0.386
N 2i 0.368 0.559 0.387
N 2i 0.971 0.108 0.614
O 2i 0.726 0.488 0.923
O 2i 0.608 0.178 0.077
O 2i 0.822 0.535 0.232
O 2i 0.488 0.869 0.231
O 2i 0.844 0.798 0.769
O 2i 0.059 0.155 0.923
Li has 4 N/O at 1.98–2.02 Å; H has 1 N at 1.02 Å.
Volume 7.92 Å³/atom. Energy +2.9 meV/atom.

S34, with 60 atoms in the cell that was calculated:
P1; a 4.617, b 7.289, c 14.517, α 89.9, β 89.7, γ 72.1
Li 0.831 0.344 0.820
Li 0.016 0.000 0.191
Li 0.853 0.336 0.000
Li 0.822 0.333 0.661
Li 0.844 0.333 0.184
Li 0.839 0.332 0.345
Li 0.999 0.999 0.658
Li 0.987 0.999 0.813
Li 0.003 0.999 0.504
Li 0.837 0.332 0.504
Li 0.176 0.664 0.813
Li 0.342 0.333 0.194
Li 0.339 0.332 0.348
Li 0.178 0.664 0.659
Li 0.166 0.670 0.193
Li 0.173 0.666 0.348
Li 0.320 0.332 0.658
Li 0.353 0.300 0.812
Li 0.337 0.331 0.504
Li 0.169 0.665 0.504
Li 0.006 0.999 0.348
Li 0.668 0.664 0.193
Li 0.673 0.665 0.348
Li 0.497 0.998 0.681
Li 0.517 0.994 0.194
Li 0.505 0.998 0.352
Li 0.680 0.664 0.658
Li 0.657 0.694 0.813
Li 0.669 0.666 0.504
Li 0.503 0.998 0.512
H 0.357 0.463 0.063
H 0.216 0.504 0.933
H 0.134 0.064 0.066
H 0.800 0.053 0.935
H 0.995 0.744 0.067
H 0.278 0.804 0.963
H 0.550 0.608 0.068
H 0.862 0.618 0.937
H 0.357 0.190 0.066
H 0.460 0.191 0.938
H 0.688 0.911 0.065
H 0.415 0.941 0.902
N 0.669 0.186 0.914
N 0.186 0.166 0.105
N 0.013 0.499 0.908
N 0.504 0.501 0.105
N 0.320 0.833 0.897
N 0.841 0.832 0.111
O 0.170 0.166 0.423
O 0.665 0.168 0.581
O 0.138 0.177 0.736
O 0.676 0.167 0.265
O 0.504 0.498 0.422
O 0.002 0.498 0.578
O 0.502 0.497 0.739
O 0.006 0.498 0.265
O 0.839 0.832 0.423
O 0.337 0.829 0.580
O 0.857 0.821 0.733
O 0.340 0.832 0.268
Li has 4 N/O at 1.89–2.28 Å; H has 1 N at 1.01–1.02 Å.
Volume 7.75 Å³/atom. Energy +3.0 meV/atom.

S35, with 60 atoms in the cell that was calculated:
P1; a 4.671, b 7.290, c 14.786, α 85.6, β 86.5, γ 71.3
Li 0.225 0.957 0.805
Li 0.805 0.036 0.188
Li 0.281 0.015 0.341
Li 0.240 0.975 0.650
Li 0.303 0.034 0.186
Li 0.780 0.015 0.342
Li 0.740 0.975 0.650
Li 0.727 0.952 0.805
Li 0.761 0.995 0.496
Li 0.261 0.995 0.496
Li 0.887 0.619 0.806
Li 0.468 0.704 0.186
Li 0.947 0.682 0.342
Li 0.907 0.641 0.651
Li 0.971 0.701 0.189
Li 0.447 0.682 0.341
Li 0.407 0.642 0.649
Li 0.384 0.622 0.803
Li 0.427 0.662 0.495
Li 0.927 0.661 0.496
Li 0.550 0.288 0.803
Li 0.130 0.366 0.187
Li 0.614 0.349 0.341
Li 0.574 0.308 0.650
Li 0.628 0.371 0.186
Li 0.114 0.349 0.341
Li 0.074 0.308 0.651
Li 0.052 0.290 0.806
Li 0.094 0.328 0.496
Li 0.594 0.328 0.495
H 0.695 0.771 0.066
H 0.376 0.213 0.927
H 0.586 0.998 0.066
H 0.349 0.003 0.926
H 0.436 0.451 0.064
H 0.920 0.872 0.927
H 0.203 0.662 0.067
H 0.149 0.660 0.925
H 0.985 0.108 0.065
H 0.652 0.554 0.925
H 0.002 0.321 0.065
H 0.776 0.327 0.926
N 0.383 0.111 0.883
N 0.656 0.879 0.109
N 0.051 0.778 0.882
N 0.305 0.546 0.109
N 0.698 0.445 0.882
N 0.972 0.213 0.109
O 0.604 0.838 0.419
O 0.417 0.151 0.573
O 0.564 0.798 0.727
O 0.457 0.191 0.264
O 0.271 0.505 0.418
O 0.084 0.818 0.573
O 0.230 0.465 0.727
O 0.125 0.859 0.265
O 0.937 0.172 0.418
O 0.750 0.485 0.573
O 0.897 0.132 0.728
O 0.790 0.526 0.264
Li has 4 N/O at 1.98–2.02 Å; H has 1 N at 1.02 Å.
Volume 7.92 Å³/atom. Energy +3.0 meV/atom.

S36, with 60 atoms in the cell that was calculated:
P-1; a 4.663, b 7.287, c 14.921, α 81.1, β 82.3, γ 71.5
Li 2i 0.488 0.251 0.310
Li 2i 0.345 0.079 0.688
Li 2i 0.297 0.040 0.844
Li 2i 0.037 0.294 0.155
Li 2i 0.843 0.078 0.692
Li 2i 0.797 0.039 0.846
Li 2i 0.537 0.294 0.155
Li 2i 0.980 0.255 0.310
Li 2i 0.583 0.333 0.000
Li 2i 0.083 0.333 0.000
Li 2i 0.824 0.591 0.310
Li 2i 0.670 0.413 0.691
Li 2i 0.631 0.373 0.845
Li 2i 0.131 0.373 0.845
Li 2i 0.250 0.000 0.999
H 2i 0.697 0.838 0.570
H 2i 0.757 0.297 0.433
H 2i 0.693 0.054 0.567
H 2i 0.475 0.488 0.431
H 2i 0.060 0.164 0.568
H 2i 0.935 0.621 0.432
N 2i 0.630 0.402 0.388
N 2i 0.713 0.931 0.612
N 2i 0.977 0.734 0.388
O 2i 0.607 0.853 0.923
O 2i 0.726 0.480 0.078
O 2i 0.846 0.107 0.232
O 2i 0.487 0.225 0.768
O 2i 0.940 0.187 0.923
O 2i 0.179 0.441 0.233
Li has 4 N/O at 1.98–2.02 Å; H has 1 N at 1.02 Å.
Volume 7.89 Å³/atom. Energy +3.0 meV/atom.

The lowest state's formation energy from the elements is -1.431 eV per atom. It lies at +20.2 meV/atom against the lowest mixture of the competing phases that were tried. At 0 K in this potential, Li5H2NO2 is unstable against decomposition into Li2O and LiH2N. In this potential, at 100, 200, 300, 450 and 600 K Li5H2NO2 is unstable, and would split into Li2O and LiH2N; at 750 and 900 K it is unstable, and would split into Li2HN, Li2O, H2 gas and N2 gas.
